# Inelastic neutron scattering: Zn5Fe5Co5Br24O3, polymorph F2

The nominal charges in Zn5Fe5Co5Br24O3 are Zn +2, Fe +2, Co +2, Br -1 and O -2.

The phonons here are calculated in the learned interatomic potential that was used for the structure search.

A neutron that creates a phonon loses that phonon's energy, so the scattering at each momentum transfer Q maps the spectrum. For one mode of angular frequency ω and eigenvector e, the strength is |Σ b·exp(−Q·U·Q/2)·(Q·e)/√m|²·(n + 1)·ħ/(2ω). Σ runs over the primitive cell's N atoms, b is the natural element's coherent scattering length in pymatgen's table, U the atom's mean square displacement, m its mass and n the mode's occupation. The dynamical matrix is taken at Q with the atoms' positions in its phases, so e already holds the phase factor through which the atoms interfere. S(Q, E) is the sum of the strengths in an energy bin, averaged over the directions of Q, and divided by N and by the bin's width. Modes under 0.1 THz are left out.

Polymorph F2 is an ensemble of orderings, and the values are those of ordering F2-407 (P1, 42 atoms) alone. It stands for 94% of the weight at 300 K, which is its own and that of any other orderings that weren't calculated and are assigned to it. It is periodic, so disorder among the sites isn't included.

## Polymorph F2

The phonons are the learned potential's, from a supercell of 378 atoms. In each of 40 shells of Q, 0.25 1/Å thick, 100 vectors were drawn at random. The table gives S(Q, E) in thousandths of fm² per meV and atom, averaged over ranges of Q in 1/Å. Empty rows are skipped. Below the optical modes the scattering comes from few of the vectors, and is the least sure. Warming fills the low modes, but its thermal factor also weakens every one-phonon line, so the warm spectrum can lie under the cold one at high energies.

| Energy (meV) | 20 K, Q 0 to 2 | 20 K, Q 2 to 4 | 20 K, Q 4 to 6 | 20 K, Q 6 to 8 | 20 K, Q 8 to 10 | 300 K, Q 2 to 10 |
| --- | --- | --- | --- | --- | --- | --- |
| 0.0 to 2.0 | 1.7 | 20.4 | 82.3 | 121.1 | 221.5 | 568.5 |
| 2.0 to 4.1 | 3.6 | 50.4 | 120.1 | 197.1 | 312.6 | 558.5 |
| 4.1 to 6.1 | 4.2 | 60.4 | 149.3 | 250.2 | 359.6 | 491.5 |
| 6.1 to 8.2 | 4.7 | 68.2 | 147.2 | 258.8 | 385.6 | 392.8 |
| 8.2 to 10.2 | 4.1 | 69.4 | 154.6 | 278.7 | 450.5 | 364.0 |
| 10.2 to 12.2 | 4.3 | 46.7 | 109.2 | 198.8 | 309.1 | 221.9 |
| 12.2 to 14.3 | 4.8 | 55.3 | 136.3 | 239.3 | 377.4 | 252.5 |
| 14.3 to 16.3 | 3.2 | 30.4 | 79.7 | 158.4 | 209.6 | 131.1 |
| 16.3 to 18.3 | 1.1 | 8.2 | 20.5 | 39.7 | 62.1 | 31.2 |
| 18.3 to 20.4 | 7.1 | 33.2 | 97.2 | 183.3 | 267.7 | 133.3 |
| 20.4 to 22.4 | 5.8 | 24.7 | 65.8 | 129.8 | 192.5 | 88.7 |
| 22.4 to 24.5 | 2.8 | 10.8 | 31.1 | 56.8 | 85.3 | 36.4 |
| 24.5 to 26.5 | 3.3 | 14.1 | 41.5 | 79.8 | 116.0 | 48.3 |
| 26.5 to 28.5 | 2.2 | 9.9 | 29.4 | 54.4 | 79.1 | 32.2 |
| 28.5 to 30.6 | 0.6 | 2.9 | 8.0 | 16.1 | 20.5 | 7.9 |
| 30.6 to 32.6 | 0.6 | 2.6 | 7.8 | 14.0 | 19.9 | 7.2 |
| 32.6 to 34.7 | 0.4 | 1.5 | 4.5 | 8.7 | 10.8 | 4.4 |
| 38.7 to 40.8 | 0.3 | 2.0 | 4.7 | 8.2 | 13.0 | 4.5 |
| 40.8 to 42.8 | 0.2 | 1.5 | 4.1 | 6.7 | 9.6 | 3.5 |
| 42.8 to 44.8 | 0.4 | 1.6 | 4.9 | 8.0 | 12.1 | 4.1 |
| 48.9 to 51.0 | 0.4 | 2.8 | 7.4 | 13.6 | 20.2 | 7.0 |
| 55.0 to 57.1 | 0.1 | 0.7 | 2.6 | 3.7 | 5.7 | 2.1 |
| 57.1 to 59.1 | 0.3 | 1.6 | 4.0 | 7.3 | 11.6 | 4.0 |
| 59.1 to 61.2 | 0.0 | 0.2 | 0.3 | 0.7 | 1.5 | 0.4 |
| 61.2 to 63.2 | 0.1 | 1.4 | 3.0 | 4.3 | 8.4 | 2.8 |
| 63.2 to 65.2 | 0.2 | 1.6 | 4.5 | 8.5 | 12.4 | 4.0 |
| 65.2 to 67.3 | 0.2 | 1.3 | 3.8 | 6.2 | 10.3 | 3.1 |
| 69.3 to 71.3 | 0.1 | 0.3 | 0.7 | 1.5 | 2.2 | 0.7 |
| 71.3 to 73.4 | 0.4 | 1.7 | 4.7 | 7.1 | 11.2 | 3.8 |
| 73.4 to 75.4 | 0.3 | 1.8 | 4.7 | 7.1 | 11.3 | 3.4 |
| 75.4 to 77.5 | 0.2 | 1.2 | 2.9 | 5.2 | 7.9 | 2.4 |
| 77.5 to 79.5 | 0.2 | 1.0 | 2.9 | 4.6 | 7.7 | 2.2 |

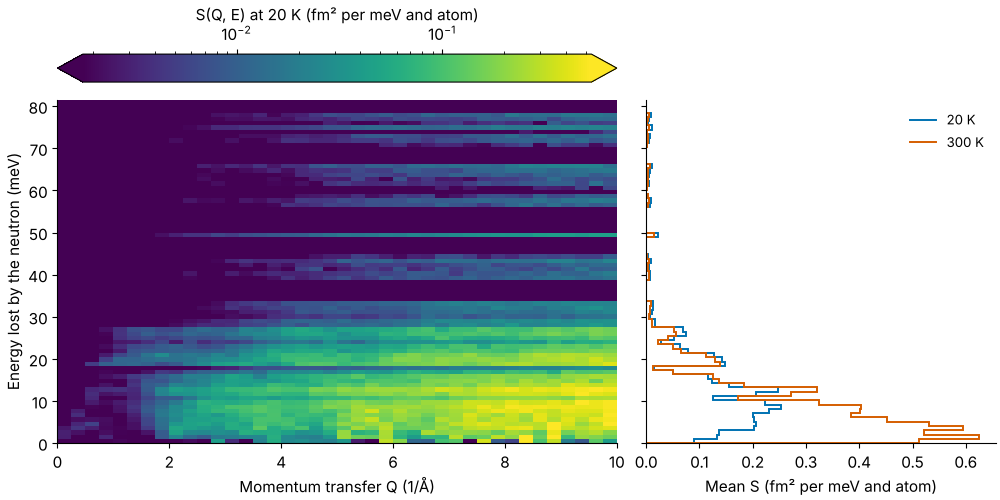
The coherent one-phonon scattering by a powder of F2 at 20 K (left, on a logarithmic scale), and its mean over Q from 2 to 10 1/Å at two temperatures (right). The speckle comes from sampling 100 vectors in each shell of Q.

These are the peaks of the mean spectrum at 20 K. A peak is a bin, 1.02 meV wide, that stands over three combined standard errors above the dip between it and any higher one. The search starts after the first bin that lies wholly above 0.1 THz, and at most the ten highest are listed.

| Energy (meV) | THz | S (fm² per meV and atom) | Standard error of S over ten batches of directions |
| --- | --- | --- | --- |
| 8.7 | 2.09 | 0.2539 | ±0.0065 |
| 12.7 | 3.08 | 0.2482 | ±0.0046 |
| 18.9 | 4.56 | 0.1475 | ±0.0035 |
| 26.0 | 6.28 | 0.0741 | ±0.0019 |
| 33.1 | 8.01 | 0.0128 | ±0.0004 |
| 43.3 | 10.47 | 0.0099 | ±0.0004 |
| 49.4 | 11.95 | 0.0220 | ±0.0004 |
| 57.6 | 13.92 | 0.0082 | ±0.0003 |
| 65.7 | 15.90 | 0.0108 | ±0.0002 |
| 74.9 | 18.11 | 0.0113 | ±0.0004 |

## Limits

As a test, six supercells were drawn from the harmonic phonons' own distribution of displacements, with zero-point motion. This is the rms force that the harmonic constants miss in them, as a share of the whole, at the first of 100, 300 and 600 K where it passes 40%. A large share need not shift an element's mean frequency much.

| T (K) | All atoms of F2 | O | Fe | Co | Zn | Br |
| --- | --- | --- | --- | --- | --- | --- |
| 600 | 41% | 38% | 45% | 47% | 41% | 40% |

The bars cover the sampling alone. Incoherent scattering, absorption, scattering by several phonons and the modes' widths are left out, as is which Q and E an instrument can reach. In F2 41% of the rms force at 600 K isn't harmonic, so its values at that temperature and above are rough. No separate long-range electric term is added to the phonons, so the splitting of longitudinal from transverse optical modes is missing at Γ and rough near it. The potential has no spins, and magnetic scattering is left out.
